# The melt: density, structure, diffusion and viscosity: KAsPo3, polymorph S1

The nominal charges in KAsPo3 are K +1, As +5 and Po -2.

Classical molecular dynamics of the melt in the open learned potential PET-MAD (pet-mad-s v1.6.0), which learned r²SCAN, with diffusion from mean squared displacements and viscosity from the Green–Kubo relation. A melt has no memory of a polymorph, so this holds for the composition. The box holds 120 atoms for 41 ps, so the melt cannot part into two liquids or lose a gas as a real one might, and diffusion in so small a box is somewhat too slow. The nuclei are classical, and the potential has no explicit electrons. PET-MAD has no spin–orbit coupling, and no bar covers that. The atomic mass is taken as 209 for Po, and the heat and damage of radioactive decay are left out.

A box of 120 atoms was melted at 1115 K and drawn out into a cube. Copies were run at 1.05, 1.2 and 1.35 times 720 K, a working value that was set from the runs on polymorph S1 and is not a melting point. Each settled for 6 ps and was measured for 10 ps at zero pressure, and then ran for 25 ps at its mean volume with a weak thermostat. The time step was 3 fs.

A run is left out if it swelled to over 2.5 times the volume of the crystal at rest, as when something boils off, or if its volume drifted steadily by over 6% from the first three tenths of the measured stretch to the last three. So is any run hotter than one that swelled.

| T (K) | Volume over the crystal's | Drift (%) | Kept |
| --- | --- | --- | --- |
| 760 | 1.12 ± 0.01 | 0.3 | yes |
| 860 | 1.15 ± 0.01 | 1.3 | yes |
| 970 | 1.21 ± 0.02 | 2.5 | yes |

## Density and heat capacity

The enthalpy is measured from the crystal at rest, whose volume is 39.03 Å³ per atom. Errors are from five blocks, and are doubled, since a melt's blocks are correlated. The density is 1.66054 × 148.193/V, where 148.193 is the mean atomic mass.

| T set (K) | T found (K) | Enthalpy (meV/atom) | V (Å³/atom) | Density (g/cm³) |
| --- | --- | --- | --- | --- |
| 760 | 753 | 298.6 ± 6.7 | 43.60 ± 0.16 | 5.644 ± 0.021 |
| 860 | 857 | 344.8 ± 9.8 | 44.96 ± 0.56 | 5.473 ± 0.068 |
| 970 | 1007 | 399.4 ± 13.6 | 47.35 ± 0.74 | 5.197 ± 0.081 |

A melt that is still settling, or boiling, shows a drift. These are successive tenths of each measured stretch, as the enthalpy and V.

| Tenth | 760 K | 860 K | 970 K |
| --- | --- | --- | --- |
| 1 | 298.2, 43.62 | 338.3, 45.39 | 385.7, 45.89 |
| 2 | 301.3, 43.62 | 341.1, 45.21 | 364.1, 46.94 |
| 3 | 295.7, 43.46 | 345.0, 44.33 | 388.4, 48.03 |
| 4 | 291.0, 43.23 | 339.7, 43.91 | 406.2, 47.98 |
| 5 | 290.8, 43.46 | 333.5, 44.21 | 408.7, 46.48 |
| 6 | 300.2, 44.04 | 344.7, 44.58 | 405.0, 46.49 |
| 7 | 297.5, 43.59 | 339.3, 45.04 | 407.3, 47.03 |
| 8 | 289.6, 43.57 | 335.5, 45.61 | 420.9, 48.48 |
| 9 | 303.0, 43.59 | 363.4, 46.00 | 409.0, 48.31 |
| 10 | 315.9, 43.96 | 363.5, 45.12 | 400.3, 47.62 |

A straight line's slope is Σ (T − T̄) y / Σ (T − T̄)², with the temperatures found, and its error is from the points' errors or their scatter, whichever is larger. With y = ln V the expansion is 10.64/32611 = 326 ± 66 × 10⁻⁶/K, and with y the enthalpy the heat capacity is 12868/32611 = 0.3946 meV/K per atom, or 4.58 ± 0.71 k.

## Structure

g(r) is the density of one element's atoms at a distance r from another's, over their mean density. It was gathered in steps of 0.05 Å, and is printed in steps of 0.1 Å from the first that isn't empty.

At 760 K:

| r (Å) | K–K | K–As | K–Po | As–As | As–Po | Po–Po |
| --- | --- | --- | --- | --- | --- | --- |
| 2.15 | 0 | 0 | 0 | 0.19 | 0 | 0 |
| 2.25 | 0 | 0 | 0 | 1.59 | 0 | 0 |
| 2.35 | 0 | 0 | 0 | 10.61 | 0 | 0 |
| 2.45 | 0 | 0 | 0 | 16.35 | 0.05 | 0 |
| 2.55 | 0 | 0 | 0 | 10.14 | 0.69 | 0 |
| 2.65 | 0 | 0 | 0 | 4.09 | 2.43 | 0 |
| 2.75 | 0 | 0.02 | 0 | 1.26 | 2.71 | 0.15 |
| 2.85 | 0 | 0.04 | 0 | 0.31 | 2.09 | 0.81 |
| 2.95 | 0 | 0.17 | 0.01 | 0.44 | 1.34 | 1.86 |
| 3.05 | 0 | 0.37 | 0.06 | 0.36 | 0.77 | 2.24 |
| 3.15 | 0 | 0.63 | 0.35 | 0.36 | 0.59 | 2.10 |
| 3.25 | 0.02 | 1.11 | 0.65 | 0.64 | 0.50 | 1.90 |
| 3.35 | 0.04 | 1.26 | 1.45 | 0.93 | 0.51 | 1.44 |
| 3.45 | 0.02 | 1.41 | 2.06 | 1.19 | 0.46 | 1.12 |
| 3.55 | 0.14 | 1.49 | 2.53 | 1.43 | 0.75 | 1.07 |
| 3.65 | 0.10 | 1.81 | 2.80 | 1.10 | 0.86 | 0.90 |
| 3.75 | 0.29 | 1.40 | 2.83 | 1.52 | 0.95 | 0.83 |
| 3.85 | 0.27 | 1.38 | 2.44 | 1.16 | 1.03 | 0.86 |
| 3.95 | 0.38 | 1.44 | 2.21 | 1.45 | 1.19 | 0.82 |
| 4.05 | 0.37 | 1.18 | 1.90 | 0.85 | 1.19 | 0.87 |
| 4.15 | 0.65 | 1.23 | 1.68 | 0.85 | 1.12 | 0.89 |
| 4.25 | 0.70 | 1.22 | 1.68 | 0.72 | 1.14 | 0.98 |
| 4.35 | 1.06 | 1.29 | 1.39 | 0.61 | 1.25 | 1.01 |
| 4.45 | 0.80 | 1.22 | 1.35 | 0.42 | 1.01 | 1.06 |
| 4.55 | 0.87 | 1.29 | 1.19 | 0.47 | 1.01 | 1.02 |
| 4.65 | 0.94 | 1.18 | 1.12 | 0.75 | 0.93 | 1.00 |
| 4.75 | 0.97 | 1.20 | 1.03 | 0.40 | 0.85 | 0.95 |
| 4.85 | 0.99 | 1.10 | 1.03 | 0.56 | 0.77 | 0.88 |
| 4.95 | 0.93 | 1.10 | 0.89 | 0.56 | 0.80 | 0.93 |
| 5.05 | 0.76 | 1.13 | 0.99 | 0.44 | 0.78 | 0.88 |
| 5.15 | 1.03 | 1.20 | 0.93 | 0.67 | 0.73 | 0.82 |
| 5.25 | 1.03 | 1.19 | 0.93 | 0.66 | 0.63 | 0.83 |
| 5.35 | 0.93 | 1.10 | 0.91 | 0.63 | 0.67 | 0.82 |
| 5.45 | 0.97 | 1.04 | 0.91 | 0.81 | 0.70 | 0.83 |
| 5.55 | 0.90 | 1.22 | 0.87 | 0.78 | 0.77 | 0.81 |
| 5.65 | 0.87 | 1.14 | 0.91 | 0.67 | 0.84 | 0.82 |
| 5.75 | 0.85 | 1.21 | 0.91 | 0.73 | 0.90 | 0.80 |
| 5.85 | 0.92 | 1.03 | 0.90 | 0.88 | 0.99 | 0.90 |
| 5.95 | 0.97 | 1.08 | 0.87 | 0.83 | 1.02 | 0.90 |

At 860 K:

| r (Å) | K–K | K–As | K–Po | As–As | As–Po | Po–Po |
| --- | --- | --- | --- | --- | --- | --- |
| 2.15 | 0 | 0 | 0 | 0.15 | 0 | 0 |
| 2.25 | 0 | 0 | 0 | 1.96 | 0 | 0 |
| 2.35 | 0 | 0 | 0 | 8.64 | 0 | 0 |
| 2.45 | 0 | 0 | 0 | 14.00 | 0.13 | 0 |
| 2.55 | 0 | 0 | 0 | 9.16 | 0.98 | 0 |
| 2.65 | 0 | 0 | 0 | 3.98 | 2.54 | 0 |
| 2.75 | 0 | 0 | 0 | 1.61 | 3.18 | 0.25 |
| 2.85 | 0 | 0.07 | 0 | 0.52 | 2.07 | 0.94 |
| 2.95 | 0 | 0.16 | 0.01 | 0.24 | 1.39 | 1.79 |
| 3.05 | 0 | 0.41 | 0.09 | 0.33 | 0.96 | 2.16 |
| 3.15 | 0 | 0.83 | 0.34 | 0.47 | 0.66 | 1.97 |
| 3.25 | 0.02 | 1.18 | 0.78 | 0.44 | 0.51 | 1.70 |
| 3.35 | 0.02 | 1.60 | 1.28 | 0.79 | 0.60 | 1.46 |
| 3.45 | 0.08 | 1.64 | 2.07 | 0.82 | 0.60 | 1.17 |
| 3.55 | 0.07 | 1.69 | 2.32 | 1.00 | 0.64 | 0.95 |
| 3.65 | 0.16 | 1.56 | 2.42 | 1.14 | 0.89 | 0.87 |
| 3.75 | 0.30 | 1.48 | 2.55 | 1.28 | 0.82 | 0.83 |
| 3.85 | 0.36 | 1.40 | 2.43 | 1.40 | 0.93 | 0.91 |
| 3.95 | 0.37 | 1.34 | 2.25 | 1.50 | 1.06 | 0.83 |
| 4.05 | 0.64 | 1.16 | 2.01 | 1.25 | 1.13 | 0.93 |
| 4.15 | 0.60 | 1.30 | 1.79 | 1.23 | 1.08 | 0.96 |
| 4.25 | 0.55 | 1.42 | 1.52 | 0.98 | 1.06 | 1.00 |
| 4.35 | 0.77 | 1.10 | 1.43 | 1.00 | 1.03 | 1.08 |
| 4.45 | 0.93 | 1.07 | 1.29 | 0.77 | 0.94 | 1.04 |
| 4.55 | 0.82 | 1.09 | 1.25 | 0.74 | 0.91 | 1.00 |
| 4.65 | 1.02 | 1.16 | 1.19 | 0.71 | 0.94 | 1.04 |
| 4.75 | 1.01 | 1.16 | 1.00 | 0.57 | 0.84 | 0.97 |
| 4.85 | 0.85 | 1.12 | 0.97 | 0.62 | 0.84 | 0.94 |
| 4.95 | 0.93 | 1.15 | 0.94 | 0.58 | 0.79 | 0.84 |
| 5.05 | 1.00 | 1.07 | 0.97 | 0.64 | 0.75 | 0.91 |
| 5.15 | 1.02 | 1.19 | 0.98 | 0.76 | 0.73 | 0.83 |
| 5.25 | 1.06 | 1.15 | 0.93 | 0.85 | 0.80 | 0.83 |
| 5.35 | 0.96 | 1.21 | 0.93 | 0.86 | 0.74 | 0.77 |
| 5.45 | 0.97 | 0.97 | 0.88 | 0.81 | 0.76 | 0.76 |
| 5.55 | 0.94 | 1.17 | 0.87 | 1.04 | 0.78 | 0.82 |
| 5.65 | 1.00 | 1.07 | 0.90 | 0.82 | 0.81 | 0.77 |
| 5.75 | 0.90 | 1.08 | 0.86 | 1.03 | 0.87 | 0.81 |
| 5.85 | 0.95 | 1.02 | 0.97 | 0.89 | 1.00 | 0.90 |
| 5.95 | 1.01 | 1.00 | 0.88 | 1.22 | 1.03 | 0.98 |

At 970 K:

| r (Å) | K–K | K–As | K–Po | As–As | As–Po | Po–Po |
| --- | --- | --- | --- | --- | --- | --- |
| 2.05 | 0 | 0 | 0 | 0.06 | 0 | 0 |
| 2.15 | 0 | 0 | 0 | 0.21 | 0 | 0 |
| 2.25 | 0 | 0 | 0 | 2.97 | 0 | 0 |
| 2.35 | 0 | 0 | 0 | 9.19 | 0.01 | 0 |
| 2.45 | 0 | 0 | 0 | 11.78 | 0.19 | 0 |
| 2.55 | 0 | 0 | 0 | 8.02 | 1.20 | 0 |
| 2.65 | 0 | 0 | 0 | 3.40 | 2.48 | 0.03 |
| 2.75 | 0 | 0 | 0 | 1.60 | 2.90 | 0.36 |
| 2.85 | 0 | 0.01 | 0.01 | 0.63 | 2.41 | 1.12 |
| 2.95 | 0 | 0.27 | 0.05 | 0.65 | 1.95 | 2.01 |
| 3.05 | 0 | 0.53 | 0.13 | 0.42 | 1.05 | 2.19 |
| 3.15 | 0 | 0.81 | 0.41 | 0.57 | 0.74 | 1.87 |
| 3.25 | 0 | 1.07 | 0.93 | 0.79 | 0.76 | 1.54 |
| 3.35 | 0 | 1.69 | 1.37 | 0.85 | 0.66 | 1.27 |
| 3.45 | 0.16 | 1.42 | 1.92 | 0.95 | 0.66 | 1.06 |
| 3.55 | 0.08 | 1.74 | 2.11 | 1.38 | 0.71 | 1.00 |
| 3.65 | 0.18 | 1.58 | 2.30 | 1.40 | 0.79 | 0.92 |
| 3.75 | 0.19 | 1.61 | 2.50 | 1.68 | 0.88 | 0.90 |
| 3.85 | 0.26 | 1.39 | 2.21 | 1.97 | 0.88 | 0.81 |
| 3.95 | 0.35 | 1.45 | 2.06 | 1.61 | 1.07 | 0.83 |
| 4.05 | 0.49 | 1.25 | 2.00 | 1.44 | 1.04 | 0.78 |
| 4.15 | 0.41 | 1.47 | 1.74 | 1.08 | 1.10 | 0.87 |
| 4.25 | 0.65 | 1.28 | 1.61 | 0.98 | 1.07 | 0.97 |
| 4.35 | 0.74 | 1.28 | 1.55 | 0.83 | 1.05 | 1.01 |
| 4.45 | 0.77 | 1.19 | 1.36 | 0.75 | 1.02 | 1.00 |
| 4.55 | 0.88 | 1.22 | 1.26 | 0.59 | 0.89 | 1.08 |
| 4.65 | 0.87 | 1.29 | 1.19 | 0.57 | 0.78 | 0.97 |
| 4.75 | 0.89 | 0.99 | 1.04 | 0.44 | 0.88 | 0.90 |
| 4.85 | 0.96 | 1.10 | 1.06 | 0.51 | 0.85 | 0.91 |
| 4.95 | 0.95 | 1.12 | 0.96 | 0.41 | 0.78 | 0.91 |
| 5.05 | 0.85 | 1.12 | 0.96 | 0.57 | 0.74 | 0.87 |
| 5.15 | 0.91 | 1.08 | 0.99 | 0.41 | 0.81 | 0.82 |
| 5.25 | 0.85 | 1.01 | 0.92 | 0.57 | 0.78 | 0.90 |
| 5.35 | 0.95 | 1.09 | 0.83 | 0.45 | 0.81 | 0.89 |
| 5.45 | 0.98 | 0.99 | 0.95 | 0.59 | 0.82 | 0.85 |
| 5.55 | 0.94 | 1.15 | 0.89 | 0.67 | 0.89 | 0.82 |
| 5.65 | 1.10 | 1.15 | 0.93 | 0.64 | 0.84 | 0.84 |
| 5.75 | 0.99 | 1.06 | 0.89 | 0.70 | 0.94 | 0.89 |
| 5.85 | 1.01 | 0.98 | 0.91 | 0.77 | 0.92 | 0.91 |
| 5.95 | 0.91 | 1.03 | 0.88 | 0.80 | 0.95 | 0.95 |

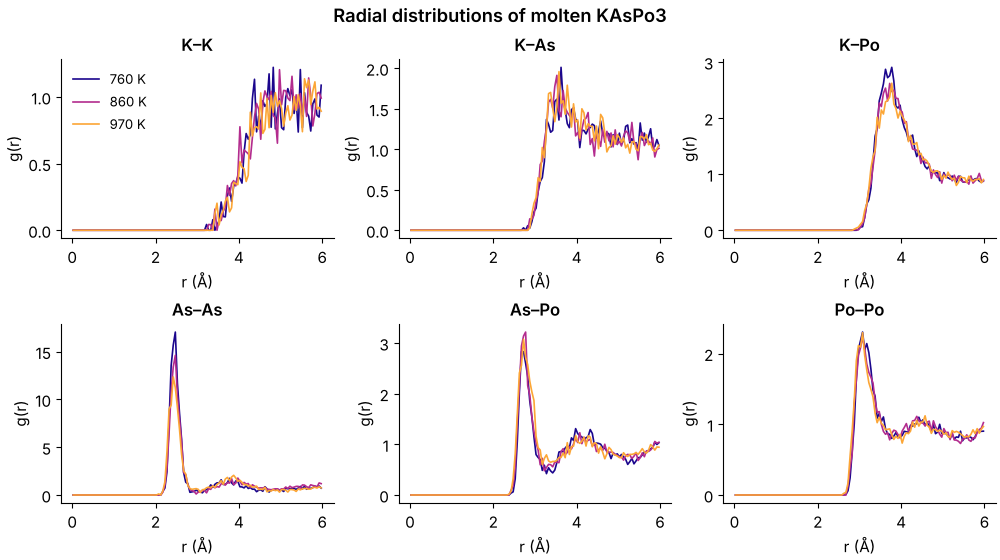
The radial distribution of each pair of elements in molten KAsPo3, at 760, 860 and 970 K.

The number of neighbours is the integral of 4πr²ρ g(r) out to the minimum after the first peak, on the finer steps. A peak under 0.8 doesn't count, and a pair is left out unless g(r), smoothed, then falls to under 1 and under 0.6 of the peak within the range gathered.

| T (K) | Pair | Peak (Å) | Height | Minimum (Å) | Of the second round the first | Of the first round the second |
| --- | --- | --- | --- | --- | --- | --- |
| 760 | K–Po | 3.78 | 2.9 | 5.55 | 10.97 | 3.66 |
| 860 | K–Po | 3.73 | 2.6 | 5.55 | 10.50 | 3.50 |
| 970 | K–Po | 3.78 | 2.6 | 5.35 | 9.08 | 3.03 |
| 760 | As–As | 2.48 | 17.0 | 3.10 | 1.61 | 1.61 |
| 860 | As–As | 2.48 | 14.6 | 3.00 | 1.39 | 1.39 |
| 970 | As–As | 2.43 | 12.3 | 3.10 | 1.28 | 1.28 |
| 760 | As–Po | 2.68 | 2.8 | 3.40 | 1.64 | 0.55 |
| 860 | As–Po | 2.78 | 3.2 | 3.30 | 1.66 | 0.55 |
| 970 | As–Po | 2.73 | 3.1 | 3.45 | 1.93 | 0.64 |
| 760 | Po–Po | 3.08 | 2.3 | 5.50 | 8.44 | 8.44 |
| 860 | Po–Po | 3.08 | 2.2 | 5.40 | 7.77 | 7.77 |
| 970 | Po–Po | 3.08 | 2.3 | 4.05 | 2.87 | 2.87 |

The same integral, out to about a covalent bond's length, shows bonds between elements that were given negative nominal charges, which those charges don't allow for. The crystal's are counted for as many atoms. All runs began from one melt, so any beyond the crystal's may have formed while that was made.

| T (K) | Pair | Within (Å) | Bonds in the box |
| --- | --- | --- | --- |
| crystal at rest | Po–Po | 3.20 | 0.0 |
| 760 | Po–Po | 3.20 | 40.9 |
| 860 | Po–Po | 3.20 | 39.1 |
| 970 | Po–Po | 3.20 | 39.3 |

## Diffusion

The mean squared displacement of K, in Å²:

| Time (ps) | 760 K | 860 K | 970 K |
| --- | --- | --- | --- |
| 0.1 | 0.40 | 0.44 | 0.52 |
| 0.2 | 0.98 | 1.08 | 1.35 |
| 0.3 | 1.29 | 1.46 | 1.94 |
| 0.5 | 1.74 | 2.04 | 2.87 |
| 0.8 | 2.37 | 2.86 | 4.22 |
| 1.1 | 2.85 | 3.61 | 5.46 |
| 1.7 | 3.75 | 4.97 | 7.87 |
| 2.5 | 4.83 | 6.69 | 10.90 |
| 3.8 | 6.49 | 9.15 | 15.97 |
| 5.0 | 7.70 | 11.81 | 21.23 |
| 6.2 | 8.95 | 14.58 | 26.31 |
| 7.5 | 9.96 | 17.83 | 32.84 |
| 8.8 | 11.36 | 21.42 | 40.28 |
| 10.0 | 12.47 | 24.31 | 46.94 |

The mean squared displacement of As, in Å²:

| Time (ps) | 760 K | 860 K | 970 K |
| --- | --- | --- | --- |
| 0.1 | 0.15 | 0.17 | 0.20 |
| 0.2 | 0.33 | 0.37 | 0.45 |
| 0.3 | 0.54 | 0.61 | 0.74 |
| 0.5 | 0.93 | 1.06 | 1.30 |
| 0.8 | 1.42 | 1.66 | 2.16 |
| 1.1 | 1.83 | 2.17 | 2.98 |
| 1.7 | 2.49 | 3.11 | 4.57 |
| 2.5 | 3.16 | 4.38 | 6.61 |
| 3.8 | 4.22 | 6.26 | 9.45 |
| 5.0 | 5.13 | 8.21 | 12.14 |
| 6.2 | 5.66 | 9.74 | 14.51 |
| 7.5 | 6.56 | 11.12 | 17.34 |
| 8.8 | 7.35 | 12.54 | 19.40 |
| 10.0 | 8.27 | 13.31 | 21.52 |

The mean squared displacement of Po, in Å²:

| Time (ps) | 760 K | 860 K | 970 K |
| --- | --- | --- | --- |
| 0.1 | 0.08 | 0.09 | 0.11 |
| 0.2 | 0.26 | 0.29 | 0.36 |
| 0.3 | 0.47 | 0.52 | 0.68 |
| 0.5 | 0.88 | 1.02 | 1.40 |
| 0.8 | 1.41 | 1.71 | 2.53 |
| 1.1 | 1.87 | 2.36 | 3.63 |
| 1.7 | 2.69 | 3.57 | 5.76 |
| 2.5 | 3.63 | 5.09 | 8.45 |
| 3.8 | 5.00 | 7.52 | 12.63 |
| 5.0 | 6.18 | 9.91 | 16.59 |
| 6.2 | 7.07 | 12.12 | 20.42 |
| 7.5 | 8.15 | 14.71 | 24.65 |
| 8.8 | 9.32 | 17.09 | 28.46 |
| 10.0 | 10.43 | 19.33 | 32.32 |

D is a sixth of the slope between a tenth and four tenths of the run, with an error from resampling the atoms. The table has it in 10⁻⁵ cm²/s, which is a tenth of an Å²/ps.

| Element | 760 K | 860 K | 970 K |
| --- | --- | --- | --- |
| K | 1.66 ± 0.25 | 3.96 ± 0.43 | 7.98 ± 1.54 |
| As | 1.09 ± 0.21 | 2.00 ± 0.21 | 3.31 ± 0.33 |
| Po | 1.47 ± 0.14 | 3.16 ± 0.27 | 5.28 ± 0.42 |

## Viscosity

The viscosity is V/kT times the integral of a shear stress's correlation with itself. Five independent shear stresses were followed, each in two halves of the run, and the error is the standard error of those ten. The table has the integral in mPa s against its upper limit.

| Limit (ps) | 760 K | 860 K | 970 K |
| --- | --- | --- | --- |
| 0.2 | 0.73 ± 0.07 | 0.78 ± 0.06 | 0.56 ± 0.03 |
| 0.4 | 0.84 ± 0.07 | 0.96 ± 0.10 | 0.61 ± 0.05 |
| 0.6 | 0.92 ± 0.08 | 1.08 ± 0.14 | 0.68 ± 0.07 |
| 0.8 | 0.98 ± 0.09 | 1.15 ± 0.18 | 0.71 ± 0.09 |
| 1.0 | 0.92 ± 0.14 | 1.23 ± 0.19 | 0.72 ± 0.11 |
| 1.2 | 0.89 ± 0.19 | 1.31 ± 0.20 | 0.72 ± 0.12 |
| 1.4 | 0.87 ± 0.21 | 1.30 ± 0.23 | 0.78 ± 0.13 |
| 1.6 | 0.92 ± 0.19 | 1.29 ± 0.26 | 0.81 ± 0.13 |
| 1.8 | 0.99 ± 0.15 | 1.25 ± 0.28 | 0.84 ± 0.13 |
| 2.0 | 1.02 ± 0.13 | 1.31 ± 0.33 | 0.91 ± 0.14 |
| 2.2 | 1.07 ± 0.14 | 1.23 ± 0.34 | 0.89 ± 0.15 |
| 2.4 | 1.10 ± 0.15 | 1.20 ± 0.37 | 0.92 ± 0.15 |
| 2.6 | 1.11 ± 0.15 | 1.24 ± 0.39 | 0.89 ± 0.17 |
| 2.8 | 1.11 ± 0.11 | 1.37 ± 0.42 | 0.91 ± 0.19 |
| 3.0 | 1.02 ± 0.12 | 1.46 ± 0.45 | 0.94 ± 0.19 |
| 3.2 | 0.94 ± 0.13 | 1.52 ± 0.50 | 0.96 ± 0.20 |
| 3.4 | 0.87 ± 0.15 | 1.54 ± 0.55 | 1.02 ± 0.19 |
| 3.6 | 0.86 ± 0.19 | 1.56 ± 0.60 | 1.05 ± 0.19 |
| 3.8 | 0.83 ± 0.19 | 1.63 ± 0.66 | 1.03 ± 0.21 |
| 4.0 | 0.80 ± 0.21 | 1.59 ± 0.67 | 1.01 ± 0.21 |

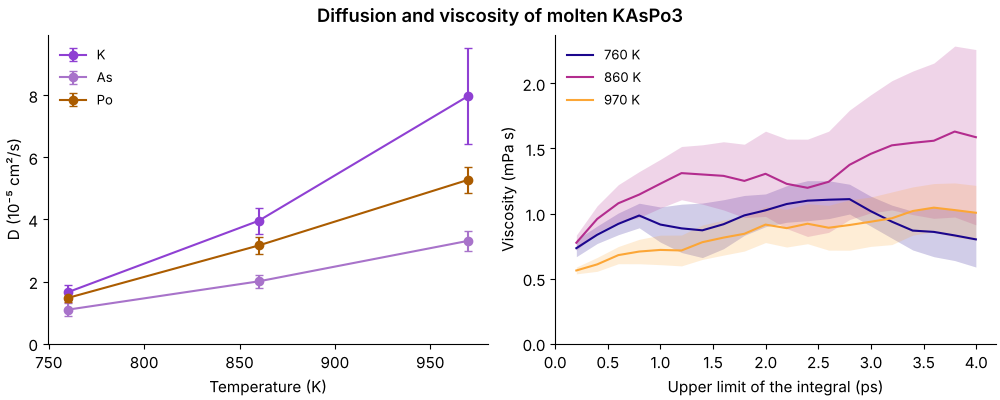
Each element's diffusion coefficient in molten KAsPo3 against temperature (left), and the Green–Kubo integral of its shear stress with its standard error (right). Its noise grows with the limit, so a viscosity is read from the first stretch that rises by under 15%, if there is one, and leaves out any later drift.

Noise grows with the limit, so the value taken is the mean over the first stretch, from 0.6, 1, 1.4 or 2 ps to twice that, in which the integral rises by under 15%. Half that stretch's change is added to its error in quadrature. Failing such a stretch the last is used, and gives only a lower limit if the rise is larger than the error. At 760 K it is 0.93 ± 0.13 mPa s, from 0.6 to 1.2 ps. At 860 K it is 1.28 ± 0.25 mPa s, from 1 to 2 ps. At 970 K it is 0.71 ± 0.10 mPa s, from 0.6 to 1.2 ps.
